# Inelastic neutron scattering: GeRh8Au3, polymorph F2

GeRh8Au3 is treated as an alloy, with no charges.

The phonons here are calculated in the learned interatomic potential that was used for the structure search.

A neutron that creates a phonon loses that phonon's energy, so the scattering at each momentum transfer Q maps the spectrum. For one mode of angular frequency ω and eigenvector e, the strength is |Σ b·exp(−Q·U·Q/2)·(Q·e)/√m|²·(n + 1)·ħ/(2ω). Σ runs over the primitive cell's N atoms, b is the natural element's coherent scattering length in pymatgen's table, U the atom's mean square displacement, m its mass and n the mode's occupation. The dynamical matrix is taken at Q with the atoms' positions in its phases, so e already holds the phase factor through which the atoms interfere. S(Q, E) is the sum of the strengths in an energy bin, averaged over the directions of Q, and divided by N and by the bin's width. Modes under 0.1 THz are left out.

Polymorph F2's values are those of ordering F2-161 (P1, 48 atoms) alone. It stands for 100% of the weight at 300 K, which is its own and that of any other orderings that weren't calculated and are assigned to it. It is periodic, so disorder among the sites isn't included.

## Polymorph F2

The phonons are the learned potential's, from a supercell of 3408 atoms. In each of 40 shells of Q, 0.25 1/Å thick, 100 vectors were drawn at random. The table gives S(Q, E) in thousandths of fm² per meV and atom, averaged over ranges of Q in 1/Å. Empty rows are skipped. Below the optical modes the scattering comes from few of the vectors, and is the least sure. Warming fills the low modes, but its thermal factor also weakens every one-phonon line, so the warm spectrum can lie under the cold one at high energies.

| Energy (meV) | 20 K, Q 0 to 2 | 20 K, Q 2 to 4 | 20 K, Q 4 to 6 | 20 K, Q 6 to 8 | 20 K, Q 8 to 10 | 300 K, Q 2 to 10 |
| --- | --- | --- | --- | --- | --- | --- |
| 0.0 to 0.9 | 0.1 | 2.6 | 19.5 | 31.8 | 66.2 | 197.9 |
| 0.9 to 1.8 | 0.2 | 18.6 | 56.7 | 103.4 | 122.6 | 446.7 |
| 1.8 to 2.7 | 0.2 | 13.3 | 38.4 | 69.3 | 109.0 | 285.6 |
| 2.7 to 3.6 | 0.2 | 12.5 | 37.7 | 75.9 | 102.3 | 242.9 |
| 3.6 to 4.5 | 0.4 | 15.8 | 50.5 | 81.4 | 145.2 | 261.0 |
| 4.5 to 5.4 | 0.2 | 14.9 | 38.5 | 55.0 | 89.7 | 170.7 |
| 5.4 to 6.3 | 0.3 | 18.8 | 43.8 | 74.9 | 116.6 | 187.2 |
| 6.3 to 7.2 | 0.3 | 16.5 | 44.1 | 74.9 | 128.0 | 185.2 |
| 7.2 to 8.1 | 0.5 | 21.3 | 55.5 | 103.0 | 165.2 | 222.6 |
| 8.1 to 9.0 | 0.3 | 15.4 | 40.7 | 84.3 | 113.6 | 155.3 |
| 9.0 to 9.9 | 0.5 | 14.9 | 43.8 | 75.1 | 119.1 | 142.2 |
| 9.9 to 10.8 | 0.7 | 20.4 | 53.0 | 91.0 | 146.0 | 160.3 |
| 10.8 to 11.7 | 1.0 | 20.1 | 58.5 | 96.3 | 149.6 | 166.2 |
| 11.7 to 12.6 | 0.8 | 15.2 | 36.8 | 62.9 | 101.9 | 104.1 |
| 12.6 to 13.5 | 1.1 | 15.8 | 43.4 | 75.8 | 111.4 | 110.2 |
| 13.5 to 14.4 | 1.0 | 18.6 | 47.0 | 79.9 | 127.8 | 120.8 |
| 14.4 to 15.2 | 1.7 | 23.2 | 62.2 | 114.1 | 174.1 | 156.7 |
| 15.2 to 16.1 | 1.6 | 26.6 | 67.7 | 124.3 | 198.5 | 173.4 |
| 16.1 to 17.0 | 1.6 | 26.6 | 74.8 | 136.8 | 211.2 | 184.8 |
| 17.0 to 17.9 | 1.9 | 28.5 | 78.2 | 144.4 | 211.6 | 184.7 |
| 17.9 to 18.8 | 2.0 | 25.5 | 71.6 | 133.7 | 196.2 | 165.2 |
| 18.8 to 19.7 | 2.2 | 24.5 | 67.9 | 130.5 | 186.7 | 154.9 |
| 19.7 to 20.6 | 2.2 | 22.4 | 62.1 | 115.0 | 171.1 | 138.1 |
| 20.6 to 21.5 | 2.8 | 22.9 | 57.3 | 105.7 | 169.5 | 126.7 |
| 21.5 to 22.4 | 2.5 | 16.3 | 43.3 | 82.3 | 128.6 | 95.2 |
| 22.4 to 23.3 | 2.8 | 15.2 | 33.6 | 68.2 | 104.6 | 76.2 |
| 23.3 to 24.2 | 2.6 | 9.9 | 25.6 | 53.0 | 90.2 | 59.8 |
| 24.2 to 25.1 | 2.0 | 7.0 | 16.3 | 32.7 | 57.5 | 36.8 |
| 25.1 to 26.0 | 2.4 | 7.4 | 16.7 | 37.9 | 62.1 | 40.5 |
| 26.0 to 26.9 | 3.8 | 10.3 | 23.8 | 59.3 | 97.7 | 60.9 |
| 26.9 to 27.8 | 5.3 | 13.2 | 34.7 | 67.2 | 119.5 | 73.9 |
| 27.8 to 28.7 | 3.8 | 9.0 | 24.9 | 53.8 | 93.9 | 55.9 |
| 28.7 to 29.6 | 2.1 | 4.8 | 16.2 | 27.4 | 50.9 | 29.4 |
| 29.6 to 30.5 | 0.7 | 1.7 | 5.5 | 12.9 | 20.6 | 11.1 |
| 30.5 to 31.4 | 0.8 | 2.4 | 6.5 | 12.8 | 21.9 | 11.8 |
| 31.4 to 32.3 | 0.8 | 1.5 | 4.8 | 9.9 | 18.2 | 9.3 |
| 32.3 to 33.2 | 0.3 | 0.6 | 2.0 | 4.3 | 6.4 | 3.6 |
| 33.2 to 34.1 | 0.1 | 0.2 | 0.8 | 1.0 | 2.2 | 1.0 |
| 34.1 to 35.0 | 0.0 | 0.1 | 0.2 | 0.7 | 0.8 | 0.4 |

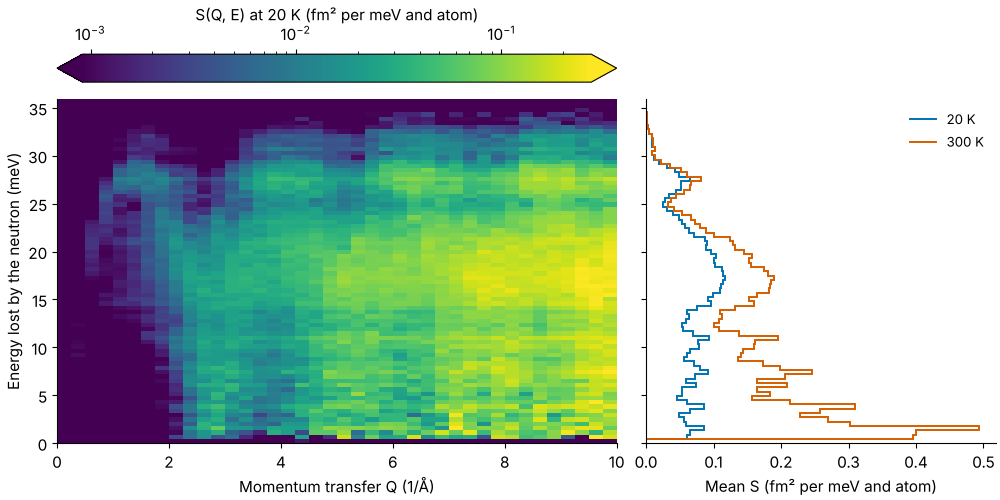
The coherent one-phonon scattering by a powder of F2 at 20 K (left, on a logarithmic scale), and its mean over Q from 2 to 10 1/Å at two temperatures (right). The speckle comes from sampling 100 vectors in each shell of Q.

These are the peaks of the mean spectrum at 20 K. A peak is a bin, 0.45 meV wide, that stands over three combined standard errors above the dip between it and any higher one. The search starts after the first bin that lies wholly above 0.1 THz, and at most the ten highest are listed.

| Energy (meV) | THz | S (fm² per meV and atom) | Standard error of S over ten batches of directions |
| --- | --- | --- | --- |
| 3.8 | 0.92 | 0.0856 | ±0.0067 |
| 6.1 | 1.46 | 0.0735 | ±0.0032 |
| 7.4 | 1.79 | 0.0918 | ±0.0057 |
| 11.0 | 2.66 | 0.0928 | ±0.0017 |
| 17.3 | 4.18 | 0.1175 | ±0.0023 |
| 27.6 | 6.67 | 0.0650 | ±0.0025 |
| 30.7 | 7.43 | 0.0129 | ±0.0003 |

## Limits

As a test, six supercells were drawn from the harmonic phonons' own distribution of displacements, with zero-point motion. This is the rms force that the harmonic constants miss in them, as a share of the whole, at the first of 100, 300 and 600 K where it passes 40%. The test's supercell is smaller than the phonons', and has harmonic constants of its own. A large share need not shift an element's mean frequency much.

| T (K) | All atoms of F2 | Rh | Au | Ge |
| --- | --- | --- | --- | --- |
| 600 | 35% | 29% | 45% | 45% |

The bars cover the sampling alone. Incoherent scattering, absorption, scattering by several phonons and the modes' widths are left out, as is which Q and E an instrument can reach. For these phonons DFT's structure of F2 was relaxed afresh in the learned potential, which changed it by −0.2% in volume and up to 0.78 Å in an atom's place. The phonons are those of the result, which can differ from the search's structure too. With the force constants interpolated between the supercell's own wave vectors, F2 has imaginary modes down to 1.54i THz, which are left out of any sum that meets them. At q = (1/2, 1/2, 0) in the conventional cell's reciprocal axes, interpolation gives 1.54i THz, and a supercell that holds that wave vector gives 1.54i THz. So the structure may distort when cold, and values that hang on the lowest modes are unsure. For Au in F2 45% of the rms force isn't harmonic at 600 K, so that element's motion is rough from there. Neutrons are strongly absorbed by natural Rh, and that absorption is left out.
